# The orderings of Li2Cr2AsBr5 on framework F2

The nominal charges in Li2Cr2AsBr5 are Li +1, Cr +3, As -3 and Br -1. This lists ways in which its elements can be arranged on one framework, each relaxed, atoms and cell together. These energies come from a learned interatomic potential, not from DFT, and are for static structures at zero pressure.

Framework F2 was taken from state S2. In its cell of 60 atoms, Li and Cr share sites, which gives 2704156 arrangements. With the shared sites taken as alike it has space group C2/m, and 12 symmetry operations map the cell on itself. 816 distinct ones were relaxed. A lattice cluster expansion proposed most of them, by importance sampling, but every energy is the potential's own. In 188 the atoms left the framework as they relaxed.

The mean cell, in Å and degrees: a 11.251, b 11.803, c 13.522, α 77.6, β 114.7, γ 118.7
Its other atoms, in fractional coordinates:
As 0.611 0.374 0.626
As 0.479 0.321 0.752
As 0.949 0.380 0.631
As 0.810 0.317 0.754
As 0.280 0.379 0.626
As 0.151 0.321 0.752
Br 0.527 0.676 0.828
Br 0.573 0.699 0.565
Br 0.222 0.024 0.538
Br 0.327 0.441 0.331
Br 0.426 0.555 0.077
Br 0.646 0.771 0.303
Br 0.838 0.994 0.798
Br 0.431 0.916 0.062
Br 0.413 0.245 0.031
Br 0.317 0.131 0.286
Br 0.859 0.675 0.827
Br 0.912 0.704 0.565
Br 0.552 0.017 0.535
Br 0.669 0.442 0.341
Br 0.758 0.553 0.081
Br 0.979 0.769 0.305
Br 0.176 0.996 0.803
Br 0.766 0.915 0.063
Br 0.747 0.242 0.031
Br 0.653 0.132 0.288
Br 0.189 0.673 0.828
Br 0.244 0.704 0.566
Br 0.892 0.023 0.538
Br 0.003 0.444 0.342
Br 0.088 0.552 0.077
Br 0.311 0.769 0.302
Br 0.504 0.991 0.800
Br 0.096 0.915 0.063
Br 0.077 0.243 0.026
Br 0.985 0.131 0.286
The shared sites:
1 0.366 0.668 0.181
2 0.375 0.014 0.184
3 0.543 0.850 0.684
4 0.622 0.578 0.446
5 0.367 0.342 0.177
6 0.591 0.557 0.741
7 0.489 0.133 0.621
8 0.455 0.117 0.914
9 0.701 0.667 0.185
10 0.706 0.015 0.184
11 0.876 0.852 0.683
12 0.956 0.576 0.452
13 0.702 0.341 0.183
14 0.918 0.551 0.739
15 0.819 0.136 0.618
16 0.788 0.113 0.913
17 0.035 0.667 0.184
18 0.042 0.017 0.181
19 0.202 0.847 0.681
20 0.290 0.577 0.454
21 0.044 0.345 0.186
22 0.255 0.557 0.742
23 0.159 0.141 0.626
24 0.124 0.114 0.917

Each line gives the elements on the shared sites in that order, the space group before relaxing if it isn't P1, the number of arrangements that symmetry makes the same as this one, the relaxed volume in Å³/atom, and the energy in meV per atom above the lowest state of Li2Cr2AsBr5 that the search found. These are the 100 lowest of the 816, in no order.

Cr Cr Li Li Li Cr Cr Li Cr Cr Li Cr Li Cr Cr Li Li Cr Li Li Li Cr Li Cr, ×12, 23.70, +16.3
Cr Li Li Li Li Cr Cr Li Cr Cr Li Li Li Cr Cr Cr Li Cr Li Cr Li Cr Cr Li, ×12, 23.73, +11.5
Cr Cr Li Li Li Cr Cr Li Cr Li Li Cr Li Cr Cr Li Cr Li Li Li Cr Cr Cr Li, ×12, 23.68, +13.7
Cr Li Li Li Cr Cr Cr Li Cr Cr Cr Li Li Cr Cr Li Cr Cr Li Li Li Cr Li Li, ×12, 23.73, +15.5
Cr Cr Li Li Li Cr Cr Li Cr Cr Li Cr Li Cr Cr Li Cr Li Li Li Li Cr Cr Li, Cm, ×6, 23.70, +5.4
Cr Cr Li Li Cr Cr Cr Li Cr Li Li Li Li Cr Cr Li Li Li Li Li Cr Cr Cr Cr, ×12, 23.69, +17.0
Cr Cr Li Li Li Cr Cr Li Cr Li Li Li Li Cr Cr Li Cr Cr Li Li Cr Li Cr Cr, ×12, 23.68, +16.6
Cr Li Li Li Li Cr Cr Li Cr Cr Li Li Li Cr Cr Li Cr Li Li Cr Li Cr Cr Cr, ×12, 23.68, +17.0
Cr Li Li Li Li Cr Cr Li Cr Cr Li Li Cr Cr Cr Li Li Cr Li Li Cr Cr Cr Li, ×12, 23.68, +8.1
Cr Cr Li Cr Li Cr Cr Li Cr Cr Li Li Li Cr Li Li Cr Cr Li Li Li Cr Cr Li, ×12, 23.70, +12.3
Li Cr Li Li Li Cr Cr Li Cr Cr Li Li Cr Cr Cr Li Li Cr Li Li Cr Cr Cr Li, ×12, 23.67, +12.6
Cr Cr Li Li Cr Cr Cr Li Cr Li Li Li Li Cr Cr Cr Cr Li Li Li Li Cr Cr Li, ×12, 23.67, +15.1
Li Cr Li Li Li Cr Cr Li Cr Cr Li Li Li Cr Cr Li Cr Li Li Cr Li Cr Cr Cr, ×6, 23.68, +11.9
Li Cr Li Cr Li Cr Cr Li Cr Cr Li Li Li Cr Cr Li Li Cr Li Li Cr Cr Cr Li, ×12, 23.66, +12.9
Cr Li Li Cr Li Cr Cr Li Cr Cr Li Li Li Cr Cr Li Cr Cr Li Li Li Cr Li Cr, ×12, 23.73, +16.3
Cr Li Li Li Li Cr Cr Cr Cr Cr Li Li Li Cr Cr Li Li Cr Li Li Cr Cr Cr Li, ×12, 23.68, +10.4
Cr Cr Li Li Li Cr Cr Cr Cr Cr Li Li Li Cr Li Li Cr Cr Li Li Li Cr Cr Li, Cm, ×6, 23.69, +12.0
Li Cr Li Li Li Cr Cr Li Cr Cr Cr Li Li Cr Cr Li Li Cr Li Li Cr Cr Cr Li, ×12, 23.71, +15.5
Cr Cr Li Li Li Cr Cr Cr Cr Li Li Li Cr Cr Cr Li Li Cr Li Li Li Cr Cr Li, ×12, 23.68, +9.3
Cr Cr Li Li Li Cr Cr Li Cr Li Li Li Li Cr Cr Cr Li Cr Li Cr Li Cr Cr Li, ×6, 23.70, +11.1
Li Cr Li Li Li Cr Cr Li Cr Li Li Cr Li Cr Cr Li Cr Cr Li Li Cr Cr Cr Li, ×12, 23.70, +8.2
Cr Cr Li Li Li Cr Cr Li Cr Li Li Cr Cr Cr Cr Li Cr Li Li Li Li Cr Cr Li, ×12, 23.71, +17.2
Li Cr Li Cr Li Li Cr Li Cr Cr Cr Li Li Cr Cr Li Cr Cr Li Li Li Cr Cr Li, ×12, 23.75, +16.6
Li Cr Li Li Cr Cr Cr Li Cr Cr Li Li Li Cr Cr Cr Cr Li Li Li Li Cr Cr Li, ×12, 23.68, +8.1
Cr Cr Li Li Li Cr Cr Li Cr Li Cr Li Li Cr Cr Li Li Cr Li Li Cr Cr Cr Li, ×6, 23.72, +10.3
Li Cr Li Li Li Cr Cr Li Cr Cr Li Li Li Cr Cr Li Cr Cr Cr Li Li Cr Cr Li, Cm, ×6, 23.75, +7.2
Cr Li Li Li Li Cr Cr Cr Cr Cr Li Li Cr Cr Cr Li Li Cr Li Li Li Cr Cr Li, ×12, 23.70, +9.1
Li Cr Li Cr Li Cr Cr Li Cr Li Li Li Cr Cr Cr Li Li Cr Li Li Cr Cr Cr Li, ×12, 23.69, +14.6
Cr Li Li Li Li Cr Cr Li Cr Li Li Cr Li Cr Cr Li Cr Cr Li Li Cr Cr Cr Li, ×12, 23.70, +16.0
Li Cr Li Li Li Cr Cr Li Cr Cr Li Cr Li Cr Cr Li Cr Li Li Li Cr Cr Cr Li, ×12, 23.70, +8.2
Li Cr Li Li Cr Cr Cr Li Cr Li Li Li Li Cr Cr Cr Li Cr Li Li Cr Cr Cr Li, ×12, 23.71, +17.2
Li Cr Li Li Li Cr Cr Li Cr Cr Li Li Li Cr Cr Li Cr Cr Li Li Cr Cr Cr Li, ×12, 23.68, +5.1
Li Cr Li Li Cr Cr Cr Li Cr Li Li Li Li Cr Li Li Cr Cr Li Cr Cr Cr Cr Li, ×12, 23.57, +17.2
Li Cr Li Li Li Cr Cr Li Cr Li Li Cr Li Cr Cr Li Cr Cr Cr Li Li Cr Cr Li, ×12, 23.78, +16.4
Cr Cr Li Li Li Cr Cr Li Cr Cr Li Cr Cr Cr Cr Li Li Li Li Li Li Cr Cr Li, ×12, 23.71, +11.4
Cr Cr Li Li Cr Cr Cr Li Cr Li Li Li Li Cr Cr Li Li Cr Li Cr Li Cr Cr Li, ×12, 23.69, +12.4
Cr Cr Li Li Li Cr Cr Cr Li Li Li Li Li Cr Cr Li Cr Cr Li Li Cr Cr Cr Li, ×12, 23.69, +10.9
Li Cr Cr Li Li Cr Cr Li Cr Cr Li Li Li Cr Cr Cr Cr Li Li Li Li Cr Cr Li, ×12, 23.75, +15.5
Cr Cr Li Li Li Cr Cr Li Cr Li Li Li Cr Cr Cr Li Li Cr Cr Li Li Cr Cr Li, ×6, 23.73, +9.5
Li Li Li Li Li Cr Cr Cr Cr Cr Li Li Li Cr Cr Li Cr Cr Li Li Cr Cr Cr Li, ×12, 23.68, +10.7
Li Cr Li Cr Li Cr Cr Li Cr Cr Li Li Li Cr Cr Li Cr Cr Li Cr Li Li Cr Li, ×12, 23.80, +16.7
Cr Cr Li Li Li Li Cr Li Cr Cr Cr Li Cr Cr Cr Li Li Cr Li Li Li Cr Cr Li, ×12, 23.72, +16.2
Cr Cr Li Li Li Cr Cr Li Cr Cr Li Li Li Cr Cr Li Li Li Cr Li Cr Cr Cr Li, ×12, 23.74, +10.0
Cr Cr Cr Li Li Cr Cr Li Li Li Li Li Li Cr Cr Cr Cr Cr Li Li Li Cr Cr Li, ×12, 23.77, +15.5
Cr Cr Li Li Cr Cr Cr Li Li Cr Li Cr Li Cr Cr Li Cr Cr Li Li Li Li Cr Li, ×12, 23.68, +16.4
Cr Cr Li Cr Li Cr Cr Cr Li Cr Li Li Li Cr Cr Li Cr Li Li Li Li Cr Cr Li, ×12, 23.70, +12.6
Cr Cr Cr Li Li Cr Cr Li Cr Cr Li Li Li Cr Cr Li Cr Cr Li Li Li Cr Li Li, Cm, ×6, 23.73, +12.6
Cr Cr Cr Li Li Cr Cr Li Cr Li Li Li Li Cr Cr Li Cr Cr Li Li Cr Cr Li Li, ×12, 23.75, +17.0
Cr Cr Li Li Li Cr Cr Li Cr Cr Li Li Li Li Cr Li Cr Cr Cr Li Li Cr Cr Li, ×12, 23.72, +10.8
Li Cr Li Li Li Cr Cr Li Cr Cr Cr Li Li Cr Cr Li Cr Li Li Li Cr Cr Cr Li, ×6, 23.72, +10.4
Cr Cr Li Li Li Cr Cr Li Cr Cr Li Li Li Cr Cr Li Cr Cr Li Li Li Cr Cr Li, C2/m, ×1, 23.66, +0.2
Cr Cr Li Li Li Cr Cr Li Cr Cr Li Li Li Cr Li Cr Cr Cr Li Li Li Cr Cr Li, ×12, 23.70, +11.1
Li Cr Li Li Li Cr Cr Li Cr Cr Li Cr Li Cr Cr Li Li Li Li Li Cr Cr Cr Cr, ×12, 23.69, +17.5
Cr Cr Li Li Li Cr Li Li Cr Li Li Li Li Cr Cr Cr Cr Cr Li Li Cr Cr Cr Li, ×12, 23.69, +17.3
Cr Cr Li Li Li Cr Cr Cr Cr Cr Li Li Li Cr Cr Li Cr Li Cr Li Li Cr Li Li, ×12, 23.77, +16.5
Li Cr Li Li Li Cr Cr Li Cr Cr Li Li Li Cr Cr Li Cr Cr Cr Li Cr Li Cr Li, ×12, 23.73, +16.1
Cr Cr Li Li Li Cr Cr Li Cr Li Li Li Cr Cr Cr Li Cr Li Li Li Li Cr Cr Cr, ×12, 23.68, +15.1
Cr Cr Cr Cr Li Li Cr Li Li Cr Li Li Li Cr Cr Li Cr Cr Li Li Li Cr Cr Li, ×12, 23.73, +15.3
Li Cr Li Li Cr Cr Cr Cr Li Li Li Li Cr Cr Cr Li Cr Cr Li Li Li Cr Cr Li, ×12, 23.74, +17.5
Li Li Li Li Li Cr Cr Cr Cr Cr Li Li Li Cr Cr Li Cr Cr Li Li Li Cr Cr Cr, ×12, 23.89, +12.4
Li Cr Li Li Li Cr Cr Li Cr Cr Li Li Li Cr Cr Li Cr Cr Cr Li Cr Cr Li Li, ×12, 23.70, +16.4
Cr Cr Li Li Li Cr Cr Li Li Cr Li Li Li Cr Cr Li Li Cr Li Cr Cr Cr Cr Li, ×12, 23.70, +16.7
Cr Cr Li Li Li Cr Cr Cr Li Li Li Li Li Cr Cr Li Cr Cr Li Li Li Cr Cr Cr, ×12, 23.88, +13.5
Li Cr Li Li Li Cr Cr Li Cr Cr Li Li Li Cr Cr Cr Li Cr Li Li Cr Cr Cr Li, Cm, ×6, 23.69, +15.2
Li Li Li Li Cr Cr Cr Li Cr Cr Cr Li Li Cr Cr Li Cr Cr Li Li Li Cr Cr Li, ×6, 23.75, +9.2
Li Cr Li Cr Li Li Cr Li Cr Cr Li Li Li Cr Cr Cr Cr Cr Li Li Li Cr Cr Li, ×12, 23.70, +17.0
Cr Cr Cr Li Li Li Cr Li Cr Cr Li Li Li Cr Cr Li Cr Li Li Li Cr Cr Cr Li, ×12, 23.71, +15.7
Cr Cr Li Li Cr Cr Cr Li Cr Li Li Li Li Cr Cr Li Cr Cr Li Li Li Cr Cr Li, Cm, ×6, 23.69, +7.3
Cr Cr Cr Li Li Cr Cr Li Cr Cr Li Li Li Cr Cr Li Li Cr Li Li Li Cr Cr Li, ×12, 23.75, +7.2
Cr Cr Li Li Cr Cr Cr Li Cr Cr Cr Li Li Cr Li Li Li Cr Li Li Li Cr Cr Li, ×12, 23.74, +17.2
Cr Li Cr Li Li Cr Cr Li Cr Cr Li Li Li Cr Li Li Cr Cr Li Li Cr Cr Cr Li, ×12, 23.74, +17.4
Li Cr Li Li Cr Cr Cr Li Cr Cr Li Li Cr Cr Cr Li Cr Li Li Li Li Cr Cr Li, ×6, 23.71, +10.9
Cr Cr Li Li Li Cr Cr Li Li Cr Li Li Li Cr Cr Li Cr Cr Li Li Li Cr Cr Cr, ×12, 23.69, +5.7
Cr Cr Li Li Li Cr Cr Li Cr Cr Li Li Li Li Cr Cr Cr Cr Li Li Li Cr Cr Li, Cm, ×6, 23.67, +11.9
Cr Cr Li Li Li Li Cr Li Cr Cr Li Cr Li Cr Cr Cr Li Cr Li Li Li Cr Cr Li, ×12, 23.71, +13.5
Cr Li Li Li Cr Cr Cr Li Li Cr Li Li Cr Cr Cr Li Li Cr Cr Li Li Cr Cr Li, ×12, 23.74, +15.5
Cr Li Li Li Cr Cr Cr Li Li Cr Li Li Cr Cr Cr Li Cr Cr Li Li Li Cr Cr Li, Cm, ×3, 23.68, +5.7
Li Cr Li Li Li Cr Cr Li Cr Cr Li Li Li Cr Cr Li Li Cr Li Cr Cr Cr Cr Li, Cm, ×6, 23.67, +13.5
Cr Cr Li Li Li Cr Cr Li Cr Li Li Li Li Cr Cr Li Li Cr Cr Li Li Cr Cr Cr, ×12, 23.75, +14.6
Cr Cr Li Li Cr Cr Cr Li Li Cr Li Li Li Cr Cr Li Li Cr Li Li Cr Cr Cr Li, Cm, ×6, 23.68, +16.5
Cr Li Li Cr Li Cr Cr Li Li Cr Li Li Li Cr Cr Cr Cr Cr Li Li Li Cr Cr Li, ×12, 23.69, +12.0
Li Li Li Li Li Cr Cr Li Cr Cr Li Li Li Cr Cr Cr Cr Cr Li Li Cr Cr Cr Li, ×12, 23.71, +12.2
Cr Cr Li Li Li Cr Cr Li Cr Cr Li Li Li Cr Cr Cr Cr Li Li Li Li Cr Cr Li, ×12, 23.69, +4.9
Li Cr Cr Li Li Cr Cr Li Cr Cr Li Li Cr Cr Cr Li Cr Li Li Li Li Cr Cr Li, ×6, 23.72, +14.7
Li Cr Li Li Li Cr Cr Li Li Cr Li Li Cr Cr Cr Cr Cr Cr Li Li Li Cr Cr Li, ×12, 23.69, +16.3
Li Cr Li Li Li Cr Cr Li Cr Li Li Li Cr Cr Cr Li Li Cr Li Li Cr Cr Cr Cr, ×12, 23.71, +14.7
Cr Cr Li Li Li Cr Cr Li Cr Cr Li Li Li Cr Cr Li Cr Cr Li Li Cr Cr Li Li, Cm, ×6, 23.72, +14.5
Cr Cr Li Li Li Li Cr Li Cr Cr Li Li Li Cr Cr Li Li Cr Li Cr Cr Cr Cr Li, ×12, 23.67, +17.5
Li Cr Li Li Cr Cr Cr Li Li Cr Li Li Li Cr Cr Li Cr Li Cr Li Cr Cr Cr Li, ×12, 23.69, +16.2
Li Cr Li Li Li Cr Cr Li Cr Cr Li Li Li Li Cr Cr Cr Cr Cr Li Li Cr Cr Li, ×12, 23.73, +16.7
Cr Cr Li Li Li Cr Cr Li Cr Cr Cr Li Li Cr Cr Li Cr Li Li Li Cr Cr Li Li, ×12, 23.72, +16.8
Cr Cr Li Li Li Cr Cr Li Li Li Li Li Cr Cr Cr Cr Cr Cr Li Li Li Cr Cr Li, ×12, 23.69, +8.7
Li Li Cr Li Li Cr Cr Li Cr Cr Li Li Cr Cr Cr Li Cr Cr Li Li Li Cr Cr Li, ×12, 23.72, +13.0
Cr Li Cr Li Li Cr Cr Li Cr Cr Li Li Li Cr Cr Li Cr Li Li Li Cr Cr Cr Li, ×12, 23.75, +17.1
Cr Cr Li Cr Li Li Cr Li Cr Cr Li Li Li Cr Cr Cr Li Cr Li Li Li Cr Cr Li, ×12, 23.73, +17.0
Cr Cr Li Li Li Cr Cr Li Li Cr Li Li Li Cr Cr Li Cr Cr Li Cr Li Cr Cr Li, Cm, ×6, 23.70, +5.2
Cr Cr Li Li Cr Cr Cr Li Cr Cr Li Li Li Cr Li Li Cr Cr Li Li Li Cr Cr Li, ×12, 23.65, +15.6
Cr Li Li Li Cr Cr Cr Li Cr Cr Li Li Li Cr Cr Li Li Cr Li Li Cr Cr Cr Li, ×6, 23.67, +10.2
Cr Li Li Li Li Cr Cr Li Li Cr Li Li Li Cr Cr Li Cr Cr Cr Li Li Cr Cr Cr, ×12, 23.73, +14.4
Li Cr Li Li Cr Cr Cr Li Cr Li Li Cr Li Cr Cr Li Cr Cr Li Li Li Cr Cr Li, ×12, 23.70, +10.7

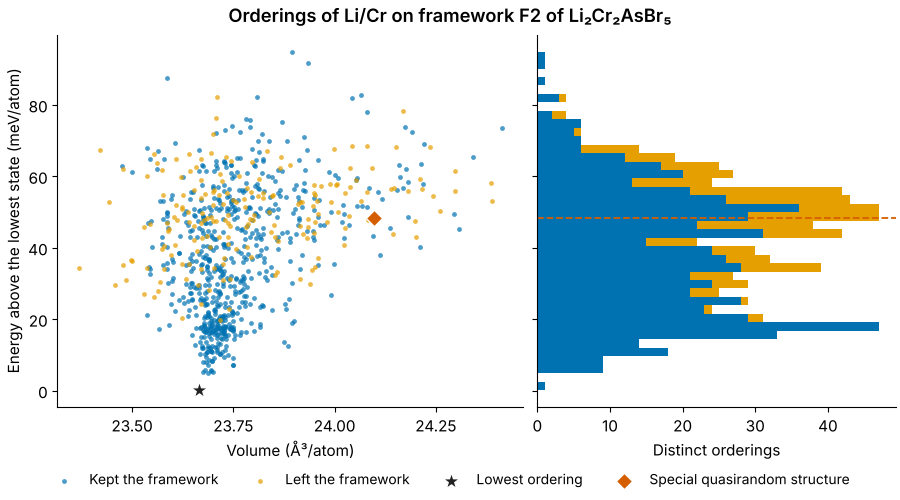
A sample of 816 orderings of Li/Cr in the 60-atom cell of framework F2, weighted towards low energies, lies from +0.2 to +94.9 meV/atom once relaxed. The special quasirandom structure lies at +48.3. In 188 the atoms left the framework.
